# Thermal expansion and heat capacity: Ca2Hf3Se8S24, polymorph S2

The nominal charges in Ca2Hf3Se8S24 are Ca +2, Hf +4, Se +4 and S -2.

The phonons here are calculated in the learned interatomic potential that was used for the structure search.

A harmonic crystal doesn't expand. A real one does because its frequencies change with strain, so that straining it can lower the phonons' free energy at the cost of some elastic energy. Two routes are taken. The first expands to first order about the static structure, which gives every direction. The second finds the least of the free energy over several volumes, which also gives the bulk modulus against temperature, but it keeps the static shape of the cell at each volume. Neither includes the change of frequency that the phonons' own amplitudes bring.

## Polymorph S2

The structure (P1, 37 atoms) was taken from DFT and relaxed again in the learned potential, since phonons need a structure at rest in the forces that are used. Its volume went from 25.094 to 24.870 Å³ per atom, a change of −0.9%, and the furthest that an atom moved within the cell was 0.106 Å. The conventional cell is then a = 8.101, b = 8.628 and c = 14.004 Å, with α = 77.7°, β = 89.5° and γ = 74.5°.

The force constants come from moving each of the 37 atoms of the primitive cell by ±0.02 Å along three axes, in a supercell of 1813 atoms whose shortest repeat is 36.3 Å. On a mesh of 10×10×6 wave vectors, which avoids Γ, the frequencies reach 15.92 THz and average 6.35 THz. The lowest is 0.14 THz, so none is imaginary.

The mesh's modes are spread as follows, per atom of the crystal. Each mode is divided among the elements by their shares of its kinetic energy.

| Frequency (THz) | All | S | Ca | Se | Hf |
| --- | --- | --- | --- | --- | --- |
| 0.00 to 0.53 | 0.0153 | 0.0055 | 0.0004 | 0.0060 | 0.0034 |
| 0.53 to 1.06 | 0.1309 | 0.0369 | 0.0023 | 0.0733 | 0.0184 |
| 1.06 to 1.59 | 0.1804 | 0.0725 | 0.0042 | 0.0758 | 0.0280 |
| 1.59 to 2.12 | 0.1758 | 0.0797 | 0.0057 | 0.0683 | 0.0221 |
| 2.12 to 2.65 | 0.1992 | 0.0911 | 0.0066 | 0.0678 | 0.0337 |
| 2.65 to 3.18 | 0.1775 | 0.0860 | 0.0157 | 0.0493 | 0.0265 |
| 3.18 to 3.71 | 0.1740 | 0.0980 | 0.0173 | 0.0349 | 0.0237 |
| 3.71 to 4.25 | 0.1146 | 0.0519 | 0.0160 | 0.0377 | 0.0089 |
| 4.25 to 4.78 | 0.1658 | 0.0951 | 0.0144 | 0.0458 | 0.0105 |
| 4.78 to 5.31 | 0.0732 | 0.0476 | 0.0096 | 0.0088 | 0.0072 |
| 5.31 to 5.84 | 0.0914 | 0.0724 | 0.0085 | 0.0081 | 0.0024 |
| 5.84 to 6.37 | 0.0963 | 0.0742 | 0.0147 | 0.0035 | 0.0038 |
| 6.37 to 6.90 | 0.1224 | 0.1068 | 0.0052 | 0.0047 | 0.0058 |
| 6.90 to 7.43 | 0.1487 | 0.1054 | 0.0070 | 0.0303 | 0.0061 |
| 7.43 to 7.96 | 0.1616 | 0.0952 | 0.0069 | 0.0537 | 0.0058 |
| 7.96 to 8.49 | 0.1619 | 0.1110 | 0.0143 | 0.0271 | 0.0095 |
| 8.49 to 9.02 | 0.1895 | 0.1569 | 0.0082 | 0.0067 | 0.0177 |
| 9.02 to 9.55 | 0.0541 | 0.0451 | 0.0009 | 0.0012 | 0.0069 |
| 9.55 to 10.08 | 0.0270 | 0.0225 | 0.0033 | 0.0002 | 0.0011 |
| 10.08 to 10.61 | 0.0270 | 0.0210 | 0.0000 | 0.0060 | 0.0000 |
| 10.61 to 11.14 | 0.0811 | 0.0646 | 0.0007 | 0.0147 | 0.0011 |
| 11.14 to 11.68 | 0.0541 | 0.0407 | 0.0001 | 0.0132 | 0.0001 |
| 11.68 to 12.21 | 0.0541 | 0.0485 | 0.0000 | 0.0054 | 0.0001 |
| 12.74 to 13.27 | 0.0270 | 0.0270 | 0.0000 | 0.0000 | 0.0000 |
| 13.27 to 13.80 | 0.0541 | 0.0477 | 0.0000 | 0.0061 | 0.0003 |
| 14.33 to 14.86 | 0.0811 | 0.0808 | 0.0001 | 0.0001 | 0.0001 |
| 14.86 to 15.39 | 0.0811 | 0.0808 | 0.0001 | 0.0001 | 0.0001 |
| 15.39 to 15.92 | 0.0811 | 0.0809 | 0.0000 | 0.0000 | 0.0002 |

### Heat capacity and entropy

With x = hν/kT, a mode adds k·x²eˣ/(eˣ − 1)² to the heat capacity, k[x/(eˣ − 1) − ln(1 − e⁻ˣ)] to the entropy, and hν/2 + kT ln(1 − e⁻ˣ) to the free energy. These are averaged over the mesh, and given per atom. The mean square frequency is 57.63 THz², which corresponds to a Debye temperature of (h/k)·√(5⟨ν²⟩/3) = 470 K.

| T (K) | Free energy (meV) | Energy (meV) | Entropy (k) | Cv (k) | Cv (J/(g K)) |
| --- | --- | --- | --- | --- | --- |
| 0 | 39.37 | 39.37 | 0.0000 | 0.0000 | 0.0000 |
| 30 | 39.13 | 39.86 | 0.2817 | 0.4847 | 0.0739 |
| 40 | 38.81 | 40.36 | 0.4496 | 0.6903 | 0.1053 |
| 50 | 38.35 | 41.04 | 0.6244 | 0.8803 | 0.1343 |
| 75 | 36.53 | 43.40 | 1.0628 | 1.2974 | 0.1979 |
| 100 | 33.78 | 46.58 | 1.4843 | 1.6370 | 0.2497 |
| 125 | 30.16 | 50.40 | 1.8796 | 1.9046 | 0.2905 |
| 150 | 25.71 | 54.74 | 2.2460 | 2.1124 | 0.3222 |
| 200 | 14.59 | 64.51 | 2.8963 | 2.3982 | 0.3658 |
| 250 | 0.88 | 75.25 | 3.4518 | 2.5733 | 0.3925 |
| 300 | −15.05 | 86.59 | 3.9316 | 2.6850 | 0.4096 |
| 350 | −32.91 | 98.33 | 4.3514 | 2.7593 | 0.4209 |
| 400 | −52.47 | 110.34 | 4.7234 | 2.8108 | 0.4287 |
| 450 | −73.56 | 122.53 | 5.0568 | 2.8477 | 0.4344 |
| 500 | −96.01 | 134.87 | 5.3583 | 2.8750 | 0.4385 |
| 600 | −144.52 | 159.81 | 5.8860 | 2.9116 | 0.4441 |
| 700 | −197.23 | 185.01 | 6.3366 | 2.9344 | 0.4476 |
| 800 | −253.56 | 210.36 | 6.7295 | 2.9494 | 0.4499 |
| 900 | −313.08 | 235.83 | 7.0775 | 2.9598 | 0.4515 |
| 1000 | −375.44 | 261.36 | 7.3898 | 2.9673 | 0.4526 |

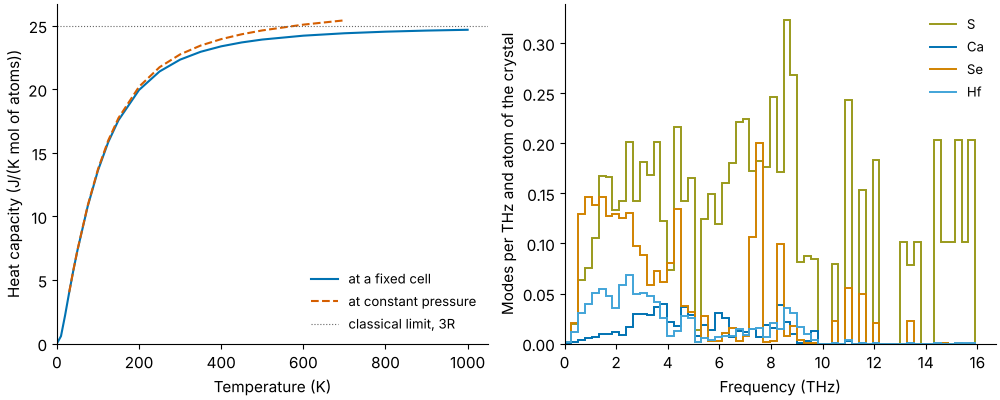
The lattice's heat capacity in S2 (left), and the density of the phonons from which it comes, divided among the elements by their shares of each mode's kinetic energy (right). The curve at constant pressure ends before the strain from warming passes 1.7% in the mean or 3% in one direction.

### Stiffness

The cell was strained by ±0.6% in each of the six Voigt directions, with shears as engineering strains, and its atoms were relaxed each time. x, y and z are the Cartesian axes in which the conventional cell's unit vectors are a = (1.000, 0.000, 0.000), b = (0.267, 0.964, 0.000), c = (0.008, 0.220, 0.976). Stresses are in GPa, and positive in tension.

| Strain | xx | yy | zz | yz | xz | xy | Energy (meV/atom) | Largest shift (Å) |
| --- | --- | --- | --- | --- | --- | --- | --- | --- |
| +xx | 0.170 | 0.049 | 0.060 | −0.006 | 0.002 | 0.011 | 0.081 | 0.025 |
| −xx | −0.182 | −0.052 | −0.063 | 0.006 | −0.002 | −0.012 | 0.085 | 0.025 |
| +yy | 0.049 | 0.183 | 0.047 | 0.006 | 0.004 | 0.001 | 0.087 | 0.019 |
| −yy | −0.052 | −0.197 | −0.050 | −0.006 | −0.005 | −0.003 | 0.091 | 0.019 |
| +zz | 0.058 | 0.046 | 0.191 | −0.013 | −0.014 | −0.014 | 0.091 | 0.027 |
| −zz | −0.065 | −0.051 | −0.212 | 0.016 | 0.015 | 0.015 | 0.097 | 0.024 |
| +yz | −0.007 | 0.005 | −0.016 | 0.051 | −0.012 | −0.001 | 0.024 | 0.022 |
| −yz | 0.006 | −0.007 | 0.014 | −0.051 | 0.013 | 0.001 | 0.024 | 0.022 |
| +xz | 0.001 | 0.004 | −0.016 | −0.012 | 0.052 | −0.012 | 0.025 | 0.018 |
| −xz | −0.003 | −0.005 | 0.014 | 0.013 | −0.052 | 0.012 | 0.025 | 0.018 |
| +xy | 0.011 | 0.001 | −0.014 | −0.001 | −0.012 | 0.053 | 0.025 | 0.017 |
| −xy | −0.013 | −0.003 | 0.014 | 0.001 | 0.012 | −0.052 | 0.025 | 0.016 |

Each column of the stiffness is the difference between two such stresses over 0.012. So C₁₁ = (0.170 − (−0.182))/0.012 = 29.4 GPa. Making the matrix symmetric and giving it the relaxed structure's symmetry changes no entry by more than 0.1 GPa.

| C (GPa) | xx | yy | zz | yz | xz | xy |
| --- | --- | --- | --- | --- | --- | --- |
| xx | 29.4 | 8.4 | 10.3 | −1.0 | 0.3 | 1.9 |
| yy | 8.4 | 31.7 | 8.1 | 1.0 | 0.8 | 0.3 |
| zz | 10.3 | 8.1 | 33.6 | −2.4 | −2.4 | −2.4 |
| yz | −1.0 | 1.0 | −2.4 | 8.5 | −2.1 | −0.2 |
| xz | 0.3 | 0.8 | −2.4 | −2.1 | 8.6 | −2.0 |
| xy | 1.9 | 0.3 | −2.4 | −0.2 | −2.0 | 8.8 |

Its least eigenvalue is 4.7 GPa, so it resists every strain. Its inverse is the compliance S, and one over the sum of S's upper left nine entries is the static bulk modulus under even pressure, 16.3 GPa.

### Grüneisen parameters

The force constants were calculated again in each of the twelve strained cells. A mode with eigenvector e and angular frequency ω then has γᵢ = −⟨e|∂D/∂εᵢ|e⟩/(2ω²) = −∂ln ω/∂εᵢ, where D is the dynamical matrix, and its volume parameter is the mean of γ along x, y and z. The optical modes at Γ are these. Modes within 0.005 THz share their mean. No separate long-range electric term is added to the phonons, so the splitting of longitudinal from transverse optical modes is missing at Γ and rough near it.

| Mode | THz | Mostly | γ xx | γ yy | γ zz | γ volume |
| --- | --- | --- | --- | --- | --- | --- |
| 4 | 0.66 | Se 69% | 5.63 | 2.80 | 7.04 | 5.16 |
| 5 | 0.84 | Se 55% | 1.13 | 2.37 | 2.95 | 2.15 |
| 6 | 1.04 | Se 67% | 3.20 | 2.08 | 4.05 | 3.11 |
| 7 | 1.16 | Se 44% | 1.69 | 1.51 | 2.15 | 1.78 |
| 8 | 1.26 | S 44% | 1.38 | 1.52 | 2.53 | 1.81 |
| 9 | 1.30 | Se 58% | 1.45 | 2.89 | 2.99 | 2.44 |
| 10 | 1.38 | Se 45% | 1.89 | 0.52 | 1.08 | 1.17 |
| 11 | 1.46 | S 57% | 2.34 | 1.12 | 0.71 | 1.39 |
| 12 | 1.56 | Se 52% | 2.40 | 1.14 | 2.29 | 1.94 |
| 13 | 1.62 | Se 48% | 4.27 | 1.32 | 2.20 | 2.60 |
| 14 | 1.68 | S 58% | 1.30 | 1.14 | 1.65 | 1.36 |
| 15 | 1.78 | S 55% | 1.53 | 1.25 | 1.02 | 1.26 |
| 16 | 1.80 | S 63% | 3.06 | 0.29 | 0.79 | 1.38 |
| 17 | 1.95 | Se 58% | 0.95 | 1.70 | 1.09 | 1.25 |
| 18 | 2.11 | Se 45% | 0.91 | 0.76 | 1.19 | 0.95 |
| 19 | 2.11 | Se 63% | 0.91 | 0.76 | 1.19 | 0.95 |
| 20 | 2.20 | Se 45% | 1.05 | 1.02 | 1.20 | 1.09 |
| 21 | 2.22 | Se 43% | 1.50 | 1.01 | 1.50 | 1.34 |
| 22 | 2.36 | S 49% | 0.96 | 0.96 | 1.96 | 1.30 |
| 23 | 2.40 | S 75% | 2.19 | 1.40 | 0.69 | 1.43 |
| 24 | 2.49 | S 53% | 1.43 | 0.58 | 0.91 | 0.97 |
| 25 | 2.55 | Se 41% | 0.53 | 0.77 | 1.27 | 0.86 |
| 26 | 2.58 | Se 37% | 1.17 | 0.45 | 1.75 | 1.12 |
| 27 | 2.70 | S 44% | 0.29 | 1.15 | 0.87 | 0.77 |
| 28 | 2.80 | S 58% | 1.66 | 1.16 | 0.80 | 1.21 |
| 29 | 2.86 | S 62% | 1.18 | 1.01 | 0.72 | 0.97 |
| 30 | 2.95 | S 45% | 0.62 | 0.28 | 1.03 | 0.65 |
| 31 | 3.09 | S 43% | 1.48 | 0.50 | 0.60 | 0.86 |
| 32 | 3.14 | Se 43% | 0.25 | 0.74 | 1.03 | 0.67 |
| 33 | 3.20 | S 59% | 1.05 | 0.95 | 0.88 | 0.96 |
| 34 | 3.25 | Se 35% | 0.67 | 0.43 | 0.78 | 0.62 |
| 35 | 3.33 | S 43% | 0.48 | 0.38 | 0.88 | 0.58 |
| 36 | 3.45 | S 49% | 0.63 | 0.51 | 0.77 | 0.64 |
| 37 | 3.52 | S 73% | 0.35 | 1.71 | 0.55 | 0.87 |
| 38 | 3.57 | S 78% | 1.11 | 0.92 | 1.06 | 1.03 |
| 39 | 3.64 | S 54% | 0.94 | 0.62 | 0.68 | 0.75 |
| 40 | 3.73 | Se 46% | 0.53 | 0.10 | 0.74 | 0.46 |
| 41 | 3.80 | S 45% | 0.05 | 0.70 | 0.45 | 0.40 |
| 42 | 4.01 | S 54% | 1.31 | 0.59 | 0.71 | 0.87 |
| 43 | 4.12 | Se 50% | 0.40 | 0.20 | 0.33 | 0.31 |
| 44 | 4.20 | S 47% | −0.06 | 0.18 | 1.00 | 0.37 |
| 45 | 4.42 | S 62% | 0.51 | 0.31 | 0.30 | 0.37 |
| 46 | 4.45 | S 47% | 0.51 | 0.55 | 0.43 | 0.49 |
| 47 | 4.49 | S 59% | 0.43 | 0.38 | 0.49 | 0.43 |
| 48 | 4.60 | S 72% | −0.01 | 0.45 | 0.88 | 0.44 |
| 49 | 4.69 | S 53% | 0.58 | 0.01 | 0.98 | 0.52 |
| 50 | 4.79 | S 49% | 0.64 | 0.32 | 0.68 | 0.55 |
| 51 | 4.93 | S 81% | 0.77 | 0.24 | 0.44 | 0.48 |
| 52 | 4.98 | S 62% | 0.86 | 0.23 | 0.78 | 0.63 |
| 53 | 5.41 | S 71% | 0.65 | 0.27 | 0.52 | 0.48 |
| 54 | 5.53 | S 89% | 0.75 | 0.66 | 0.52 | 0.64 |
| 55 | 5.80 | S 94% | 0.69 | 0.76 | 0.72 | 0.72 |
| 56 | 5.83 | S 85% | 0.36 | 1.27 | 0.60 | 0.75 |
| 57 | 6.08 | S 81% | 0.29 | 0.39 | 0.35 | 0.34 |
| 58 | 6.21 | Ca 50% | 1.26 | 2.08 | 0.33 | 1.23 |
| 59 | 6.31 | S 88% | 0.27 | 0.50 | 1.12 | 0.63 |
| 60 | 6.37 | S 82% | 0.26 | 0.42 | 1.09 | 0.59 |
| 61 | 6.52 | S 88% | 0.22 | 0.35 | 0.11 | 0.23 |
| 62 | 6.69 | S 85% | 0.36 | 0.13 | 0.29 | 0.26 |
| 63 | 6.81 | S 93% | 0.24 | 0.39 | 0.35 | 0.33 |
| 64 | 6.92 | S 81% | 0.67 | 1.33 | 0.35 | 0.78 |
| 65 | 6.98 | S 94% | 0.83 | 0.95 | 0.27 | 0.69 |
| 66 | 7.11 | S 90% | 0.71 | 0.85 | 0.26 | 0.60 |
| 67 | 7.19 | Se 89% | −0.25 | −0.07 | 0.02 | −0.10 |
| 68 | 7.26 | S 77% | −0.03 | 0.22 | 0.39 | 0.19 |
| 69 | 7.34 | S 76% | 0.26 | 0.30 | 0.39 | 0.31 |
| 70 | 7.48 | S 69% | 0.20 | 0.37 | 0.18 | 0.25 |
| 71 | 7.53 | S 60% | 0.28 | 0.34 | 0.19 | 0.27 |
| 72 | 7.54 | Se 50% | 0.31 | 0.25 | 0.18 | 0.25 |
| 73 | 7.57 | Se 91% | −0.05 | 0.00 | −0.06 | −0.04 |
| 74 | 7.76 | S 83% | 0.17 | 0.56 | 0.72 | 0.48 |
| 75 | 7.83 | S 87% | 0.06 | 0.45 | 0.61 | 0.37 |
| 76 | 7.99 | S 84% | 0.41 | 0.37 | 0.56 | 0.45 |
| 77 | 8.06 | S 91% | 1.19 | 0.28 | 0.29 | 0.59 |
| 78 | 8.19 | S 86% | 0.36 | 0.41 | 0.33 | 0.37 |
| 79 | 8.33 | S 54% | 0.10 | 0.34 | 0.68 | 0.37 |
| 80 | 8.37 | Se 66% | 0.08 | 0.13 | 0.17 | 0.13 |
| 81 | 8.39 | S 77% | 0.55 | 0.31 | 0.45 | 0.43 |
| 82 | 8.54 | S 76% | 0.78 | 0.95 | 0.56 | 0.76 |
| 83 | 8.62 | S 82% | 0.36 | 0.36 | 0.33 | 0.35 |
| 84 | 8.69 | S 85% | 0.43 | 0.41 | 0.25 | 0.37 |
| 85 | 8.75 | S 80% | 0.41 | 0.07 | 0.16 | 0.21 |
| 86 | 8.78 | S 81% | 0.34 | 0.49 | 0.44 | 0.42 |
| 87 | 8.81 | S 92% | 0.22 | 0.42 | 0.56 | 0.40 |
| 88 | 8.94 | S 82% | −0.04 | 0.09 | 0.12 | 0.06 |
| 89 | 9.10 | S 79% | 0.32 | 0.29 | 0.50 | 0.37 |
| 90 | 9.28 | S 89% | 0.44 | 0.41 | 0.29 | 0.38 |
| 91 | 9.61 | S 83% | 0.06 | 0.13 | 0.72 | 0.30 |
| 92 | 10.58 | S 78% | 0.03 | −0.05 | −0.11 | −0.04 |
| 93 | 10.89 | S 95% | 0.75 | 1.61 | 0.11 | 0.82 |
| 94 | 11.11 | S 75% | 0.13 | 0.07 | 0.26 | 0.15 |
| 95 | 11.13 | S 71% | 0.10 | 0.10 | −0.13 | 0.02 |
| 96 | 11.59 | S 73% | 0.07 | 0.07 | 0.15 | 0.10 |
| 97 | 11.63 | S 78% | −0.05 | 0.20 | −0.10 | 0.01 |
| 98 | 12.09 | S 100% | −0.08 | 0.13 | 0.14 | 0.06 |
| 99 | 12.19 | S 80% | 0.23 | 0.32 | 0.24 | 0.27 |
| 100 | 13.24 | S 100% | −0.10 | −0.02 | 0.00 | −0.04 |
| 101 | 13.45 | S 77% | 0.03 | −0.08 | 0.00 | −0.02 |
| 102 | 13.67 | S 100% | −0.06 | 0.00 | −0.02 | −0.03 |
| 103 | 14.40 | S 100% | 0.00 | 0.03 | 0.09 | 0.04 |
| 104 | 14.52 | S 100% | −0.12 | 0.19 | 0.02 | 0.03 |
| 105 | 14.69 | S 100% | 0.09 | 0.20 | 0.47 | 0.25 |
| 106 | 14.96 | S 100% | 0.06 | −0.01 | −0.01 | 0.01 |
| 107 | 15.20 | S 100% | −0.02 | 0.07 | 0.00 | 0.02 |
| 108 | 15.30 | S 100% | −0.01 | 0.04 | 0.10 | 0.04 |
| 109 | 15.45 | S 100% | 0.20 | 0.08 | −0.11 | 0.06 |
| 110 | 15.69 | S 100% | 0.34 | −0.01 | −0.03 | 0.10 |
| 111 | 15.91 | S 100% | −0.14 | −0.06 | 0.13 | −0.03 |

Over the whole mesh, with the branches numbered by frequency at each wave vector:

| Branch | Range (THz) | Mean γ | Its standard deviation | Heat capacity at 300 K (k) | Mostly |
| --- | --- | --- | --- | --- | --- |
| 1 | 0.14 to 0.70 | 3.74 | 0.86 | 0.999 | Se 44% |
| 2 | 0.16 to 0.76 | 3.31 | 0.65 | 0.999 | Se 61% |
| 3 | 0.22 to 0.87 | 2.98 | 0.53 | 0.999 | Se 58% |
| 4 | 0.64 to 0.96 | 2.85 | 0.56 | 0.998 | Se 55% |
| 5 | 0.77 to 1.07 | 2.51 | 0.39 | 0.998 | Se 53% |
| 6 | 0.96 to 1.14 | 2.43 | 0.40 | 0.998 | Se 52% |
| 7 | 1.06 to 1.27 | 2.08 | 0.34 | 0.997 | Se 45% |
| 8 | 1.20 to 1.33 | 1.95 | 0.24 | 0.997 | Se 44% |
| 9 | 1.27 to 1.40 | 1.90 | 0.24 | 0.996 | Se 41% |
| 10 | 1.34 to 1.49 | 1.79 | 0.31 | 0.996 | Se 42% |
| 11 | 1.42 to 1.55 | 1.81 | 0.29 | 0.995 | S 46% |
| 12 | 1.48 to 1.65 | 1.88 | 0.27 | 0.995 | S 47% |
| 13 | 1.53 to 1.71 | 1.66 | 0.24 | 0.994 | S 45% |
| 14 | 1.61 to 1.79 | 1.50 | 0.21 | 0.994 | S 49% |
| 15 | 1.72 to 1.85 | 1.42 | 0.16 | 0.993 | S 47% |
| 16 | 1.79 to 1.92 | 1.43 | 0.16 | 0.993 | S 48% |
| 17 | 1.89 to 2.04 | 1.38 | 0.20 | 0.992 | Se 48% |
| 18 | 1.95 to 2.11 | 1.35 | 0.19 | 0.991 | S 43% |
| 19 | 2.03 to 2.15 | 1.27 | 0.23 | 0.991 | S 46% |
| 20 | 2.15 to 2.23 | 1.14 | 0.14 | 0.990 | Se 41% |
| 21 | 2.20 to 2.34 | 1.16 | 0.12 | 0.989 | S 41% |
| 22 | 2.27 to 2.43 | 1.18 | 0.11 | 0.988 | S 51% |
| 23 | 2.36 to 2.46 | 1.20 | 0.22 | 0.988 | S 56% |
| 24 | 2.44 to 2.54 | 1.10 | 0.16 | 0.987 | S 49% |
| 25 | 2.49 to 2.58 | 1.06 | 0.20 | 0.986 | S 46% |
| 26 | 2.56 to 2.67 | 0.93 | 0.10 | 0.986 | S 41% |
| 27 | 2.66 to 2.78 | 0.85 | 0.12 | 0.985 | S 41% |
| 28 | 2.73 to 2.83 | 1.02 | 0.16 | 0.984 | S 48% |
| 29 | 2.82 to 2.93 | 0.84 | 0.14 | 0.983 | S 47% |
| 30 | 2.88 to 3.01 | 0.75 | 0.17 | 0.982 | S 47% |
| 31 | 2.96 to 3.12 | 0.68 | 0.10 | 0.981 | S 48% |
| 32 | 3.05 to 3.17 | 0.79 | 0.10 | 0.980 | S 55% |
| 33 | 3.14 to 3.22 | 0.89 | 0.11 | 0.979 | S 59% |
| 34 | 3.18 to 3.39 | 0.80 | 0.11 | 0.977 | S 52% |
| 35 | 3.29 to 3.46 | 0.71 | 0.07 | 0.976 | S 54% |
| 36 | 3.41 to 3.51 | 0.80 | 0.12 | 0.975 | S 63% |
| 37 | 3.50 to 3.60 | 0.84 | 0.11 | 0.974 | S 60% |
| 38 | 3.57 to 3.67 | 0.73 | 0.14 | 0.973 | S 56% |
| 39 | 3.63 to 3.74 | 0.68 | 0.12 | 0.972 | S 52% |
| 40 | 3.70 to 3.86 | 0.75 | 0.14 | 0.970 | S 49% |
| 41 | 3.80 to 3.96 | 0.61 | 0.16 | 0.968 | S 49% |
| 42 | 3.92 to 4.05 | 0.75 | 0.12 | 0.967 | S 49% |
| 43 | 4.10 to 4.19 | 0.22 | 0.08 | 0.964 | Se 59% |
| 44 | 4.20 to 4.32 | 0.45 | 0.11 | 0.962 | S 54% |
| 45 | 4.35 to 4.43 | 0.38 | 0.06 | 0.960 | S 57% |
| 46 | 4.39 to 4.47 | 0.42 | 0.08 | 0.959 | S 55% |
| 47 | 4.44 to 4.52 | 0.46 | 0.05 | 0.958 | S 59% |
| 48 | 4.52 to 4.67 | 0.54 | 0.06 | 0.956 | S 61% |
| 49 | 4.67 to 4.76 | 0.56 | 0.05 | 0.954 | S 58% |
| 50 | 4.71 to 4.85 | 0.48 | 0.07 | 0.953 | S 49% |
| 51 | 4.88 to 5.00 | 0.51 | 0.05 | 0.950 | S 71% |
| 52 | 4.98 to 5.16 | 0.62 | 0.10 | 0.948 | S 70% |
| 53 | 5.21 to 5.44 | 0.56 | 0.12 | 0.940 | S 69% |
| 54 | 5.39 to 5.65 | 0.65 | 0.10 | 0.938 | S 77% |
| 55 | 5.66 to 5.81 | 0.62 | 0.11 | 0.933 | S 91% |
| 56 | 5.74 to 5.90 | 0.75 | 0.13 | 0.931 | S 81% |
| 57 | 5.88 to 6.11 | 0.69 | 0.16 | 0.927 | S 71% |
| 58 | 6.11 to 6.21 | 0.60 | 0.20 | 0.923 | S 73% |
| 59 | 6.30 to 6.37 | 0.62 | 0.16 | 0.919 | S 84% |
| 60 | 6.37 to 6.45 | 0.47 | 0.14 | 0.917 | S 83% |
| 61 | 6.48 to 6.53 | 0.23 | 0.04 | 0.915 | S 89% |
| 62 | 6.62 to 6.78 | 0.50 | 0.17 | 0.910 | S 87% |
| 63 | 6.71 to 6.82 | 0.39 | 0.15 | 0.908 | S 87% |
| 64 | 6.84 to 6.95 | 0.32 | 0.11 | 0.905 | S 92% |
| 65 | 6.98 to 7.05 | 0.47 | 0.12 | 0.901 | S 89% |
| 66 | 7.05 to 7.13 | 0.43 | 0.16 | 0.899 | S 87% |
| 67 | 7.18 to 7.21 | 0.04 | 0.20 | 0.897 | Se 78% |
| 68 | 7.20 to 7.30 | 0.51 | 0.23 | 0.895 | S 69% |
| 69 | 7.32 to 7.39 | 0.33 | 0.04 | 0.892 | S 79% |
| 70 | 7.43 to 7.50 | 0.36 | 0.08 | 0.889 | S 77% |
| 71 | 7.49 to 7.54 | 0.17 | 0.12 | 0.888 | Se 48% |
| 72 | 7.53 to 7.57 | 0.12 | 0.12 | 0.887 | Se 59% |
| 73 | 7.57 to 7.60 | 0.05 | 0.07 | 0.886 | Se 76% |
| 74 | 7.75 to 7.81 | 0.39 | 0.08 | 0.881 | S 89% |
| 75 | 7.81 to 7.90 | 0.49 | 0.15 | 0.878 | S 84% |
| 76 | 7.97 to 8.07 | 0.45 | 0.03 | 0.873 | S 88% |
| 77 | 8.07 to 8.15 | 0.50 | 0.03 | 0.871 | S 88% |
| 78 | 8.18 to 8.25 | 0.42 | 0.06 | 0.868 | S 80% |
| 79 | 8.25 to 8.36 | 0.43 | 0.08 | 0.865 | S 74% |
| 80 | 8.31 to 8.37 | 0.15 | 0.15 | 0.864 | Se 69% |
| 81 | 8.36 to 8.50 | 0.47 | 0.15 | 0.862 | S 57% |
| 82 | 8.53 to 8.61 | 0.49 | 0.13 | 0.857 | S 82% |
| 83 | 8.62 to 8.66 | 0.43 | 0.09 | 0.855 | S 81% |
| 84 | 8.67 to 8.71 | 0.39 | 0.03 | 0.853 | S 85% |
| 85 | 8.73 to 8.79 | 0.33 | 0.04 | 0.852 | S 85% |
| 86 | 8.77 to 8.84 | 0.33 | 0.06 | 0.850 | S 84% |
| 87 | 8.81 to 8.89 | 0.41 | 0.05 | 0.848 | S 82% |
| 88 | 8.92 to 8.98 | 0.12 | 0.03 | 0.845 | S 82% |
| 89 | 9.10 to 9.15 | 0.35 | 0.01 | 0.840 | S 79% |
| 90 | 9.28 to 9.47 | 0.39 | 0.03 | 0.832 | S 87% |
| 91 | 9.60 to 9.68 | 0.31 | 0.04 | 0.824 | S 83% |
| 92 | 10.58 to 10.60 | −0.04 | 0.00 | 0.792 | S 78% |
| 93 | 10.90 to 11.06 | 0.82 | 0.01 | 0.778 | S 93% |
| 94 | 11.10 to 11.11 | 0.17 | 0.02 | 0.774 | S 75% |
| 95 | 11.13 to 11.14 | 0.03 | 0.02 | 0.773 | S 71% |
| 96 | 11.59 to 11.59 | 0.09 | 0.01 | 0.757 | S 73% |
| 97 | 11.63 to 11.65 | 0.02 | 0.00 | 0.755 | S 77% |
| 98 | 12.08 to 12.09 | 0.06 | 0.00 | 0.739 | S 100% |
| 99 | 12.19 to 12.20 | 0.27 | 0.00 | 0.735 | S 80% |
| 100 | 13.22 to 13.25 | −0.03 | 0.00 | 0.697 | S 100% |
| 101 | 13.45 to 13.47 | −0.01 | 0.00 | 0.689 | S 77% |
| 102 | 13.67 to 13.68 | −0.03 | 0.00 | 0.681 | S 100% |
| 103 | 14.40 to 14.41 | 0.04 | 0.00 | 0.654 | S 100% |
| 104 | 14.52 to 14.53 | 0.02 | 0.00 | 0.650 | S 100% |
| 105 | 14.69 to 14.72 | 0.25 | 0.00 | 0.643 | S 100% |
| 106 | 14.96 to 15.00 | 0.02 | 0.00 | 0.633 | S 100% |
| 107 | 15.20 to 15.21 | 0.02 | 0.00 | 0.624 | S 100% |
| 108 | 15.30 to 15.31 | 0.04 | 0.00 | 0.621 | S 100% |
| 109 | 15.44 to 15.46 | 0.05 | 0.00 | 0.616 | S 100% |
| 110 | 15.68 to 15.70 | 0.11 | 0.00 | 0.607 | S 100% |
| 111 | 15.91 to 15.92 | −0.02 | 0.00 | 0.598 | S 100% |

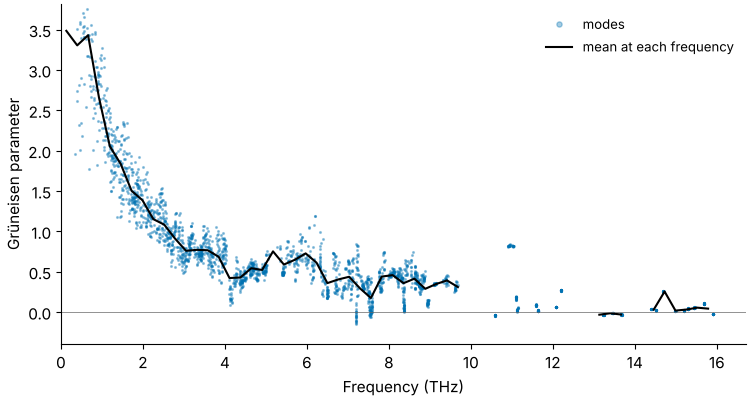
The volume Grüneisen parameters of 2,500 modes of S2 picked at random from the mesh, of which 14 lie outside the plot. A positive one softens as the crystal swells. Modes with a negative one hold 4.6% of the heat capacity at 300 K.

### Expansion to first order

Warming at a fixed cell builds up a thermal pressure, positive in compression, whose slope with temperature is Σ c·γᵢ/V over the modes, where c is a mode's heat capacity. Letting the cell yield turns that into α = S·Σ c·γ/V. At 300 K, Cv = 2.6850 k per atom and V = 24.870 Å³ per atom, so Cv/V = 1.4906 MPa/K.

| Direction | γ, weighted by heat capacity | Thermal pressure's slope (MPa/K) | α (10⁻⁶/K) |
| --- | --- | --- | --- |
| xx | 0.819 | 1.221 | 26.33 |
| yy | 0.735 | 1.096 | 19.17 |
| zz | 0.825 | 1.230 | 27.85 |
| yz | 0.090 | 0.135 | 28.02 |
| xz | −0.013 | −0.020 | 12.70 |
| xy | 0.048 | 0.071 | 12.65 |

The first three add up to a volume coefficient of 73.4×10⁻⁶/K, and the shears are engineering strains. The tensor's principal values are 8.7, 21.7, 42.9×10⁻⁶/K. Zero-point motion alone swells the static cell by 0.59% in volume. The heat capacity at constant pressure adds T·V·α·C·α, which is 0.0496 k per atom at 300 K.

| T (K) | γ = αBV/Cv | α along a (10⁻⁶/K) | along b | along c | α volume | Volume over the static one (%) | Cp (J/(K mol of atoms)) |
| --- | --- | --- | --- | --- | --- | --- | --- |
| 30 | 1.874 | 11.68 | 9.07 | 15.11 | 30.91 | 0.634 | 4.037 |
| 40 | 1.643 | 14.72 | 11.22 | 18.92 | 38.61 | 0.669 | 5.756 |
| 50 | 1.482 | 16.92 | 12.89 | 21.79 | 44.42 | 0.711 | 7.345 |
| 75 | 1.229 | 20.38 | 15.98 | 26.38 | 54.27 | 0.835 | 10.845 |
| 100 | 1.084 | 22.37 | 18.11 | 28.95 | 60.41 | 0.979 | 13.706 |
| 125 | 0.994 | 23.63 | 19.58 | 30.51 | 64.45 | 1.136 | 15.971 |
| 150 | 0.935 | 24.47 | 20.60 | 31.51 | 67.19 | 1.300 | 17.739 |
| 200 | 0.864 | 25.47 | 21.85 | 32.64 | 70.50 | 1.646 | 20.195 |
| 250 | 0.825 | 26.01 | 22.52 | 33.23 | 72.29 | 2.003 | 21.730 |
| 300 | 0.803 | 26.33 | 22.93 | 33.56 | 73.35 | 2.367 | 22.737 |
| 350 | 0.788 | 26.53 | 23.18 | 33.78 | 74.03 | 2.736 | 23.432 |
| 400 | 0.779 | 26.66 | 23.35 | 33.91 | 74.48 | 3.107 | 23.937 |
| 450 | 0.772 | 26.76 | 23.47 | 34.01 | 74.80 | 3.480 | 24.320 |
| 500 | 0.767 | 26.83 | 23.56 | 34.08 | 75.03 | 3.855 | 24.622 |
| 600 | 0.760 | 26.92 | 23.67 | 34.17 | 75.34 | 4.607 | 25.076 |
| 700 | 0.756 | 26.98 | 23.74 | 34.23 | 75.52 | 5.361 | 25.415 |

Under 30 K the mesh is too coarse for the few modes that count. By 800 K the strain from warming has passed 1.7% in the mean or 3% in one direction, and a theory of first order gives no value.

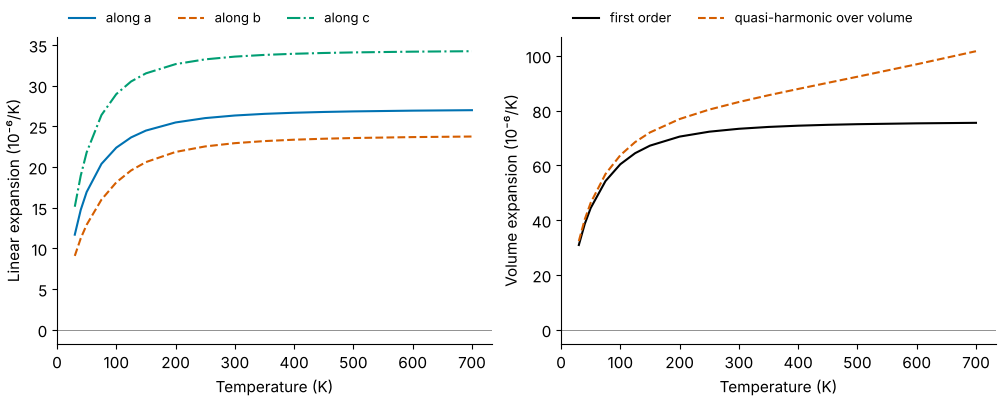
The coefficients of thermal expansion of S2, along the conventional cell's axes to first order (left) and of its volume (right). The first-order curves end before the strain from warming passes 1.7% in the mean or 3% in one direction. The quasi-harmonic curve ends where its least free energy leaves the volumes in the fit, or at 1,000 K.

### The quasi-harmonic approximation over volume

At each of these volumes the cell's shape and the atoms were relaxed in the static potential, and the phonons were calculated again. Energies are in meV per atom, the static one being measured from the static minimum.

| Change (%) | Volume (Å³/atom) | Static energy | Static pressure (GPa) | Lowest mode (THz) | Mean (THz) | Phonons' free energy at 0 K | 300 K | 600 K | 900 K | In the fit |
| --- | --- | --- | --- | --- | --- | --- | --- | --- | --- | --- |
| −3.5 | 24.000 | 1.72 | 0.666 | 0.16 | 6.440 | 39.95 | −12.86 | −140.27 | −306.74 | yes |
| −2.0 | 24.373 | 0.54 | 0.356 | 0.15 | 6.398 | 39.69 | −13.82 | −142.14 | −309.53 | yes |
| −1.0 | 24.621 | 0.13 | 0.170 | 0.14 | 6.372 | 39.53 | −14.44 | −143.34 | −311.32 | yes |
| 0.0 | 24.870 | 0.00 | 0.000 | 0.14 | 6.347 | 39.37 | −15.05 | −144.52 | −313.08 | yes |
| 1.0 | 25.119 | 0.12 | −0.156 | 0.13 | 6.323 | 39.23 | −15.65 | −145.69 | −314.82 | yes |
| 2.0 | 25.367 | 0.48 | −0.298 | 0.13 | 6.301 | 39.09 | −16.22 | −146.80 | −316.49 | yes |
| 3.5 | 25.741 | 1.40 | −0.488 | 0.12 | 6.270 | 38.89 | −17.07 | −148.46 | −318.97 | yes |
| 5.0 | 26.114 | 2.73 | −0.650 | 0.10 | 6.241 | 38.71 | −17.91 | −150.11 | −321.43 | yes |
| 7.0 | 26.611 | 5.03 | −0.825 | 0.09 | 6.206 | 38.50 | −18.99 | −152.22 | −324.57 | yes |
| 9.5 | 27.233 | 8.56 | −0.980 | 0.03 | 6.172 | 38.29 | −20.21 | −154.63 | −328.18 | no |

Modes that are imaginary or under 0.1 THz are left out of the sums, and take their entropy with them. So the fit uses the longest run of volumes round the static one in which a real lowest mode keeps a third of its frequency, the share that is left out changes by under 0.05%, the cell relaxed, and the results lie on smooth curves.

The static energy is fitted by a third-order Birch–Murnaghan curve, which gives the calculated pressures within 0.01 GPa, and the phonons' free energy by a parabola, which misses it at 300 K by at most 0.011 meV per atom. Their sum F is least at the equilibrium volume. There B = V·∂²F/∂V², α = (∂s/∂V)/B with s the entropy, and Cp = Cv + T·V·B·α².

| T (K) | Volume (Å³/atom) | B (GPa) | α volume (10⁻⁶/K) | The same to first order | Cp (J/(K mol of atoms)) |
| --- | --- | --- | --- | --- | --- |
| 0 | 25.0167 | 16.0 | 0.0 | 0.0 | 0.000 |
| 50 | 25.0474 | 15.8 | 46.3 | 44.4 | 7.388 |
| 75 | 25.0800 | 15.6 | 56.8 | 54.3 | 10.890 |
| 100 | 25.1179 | 15.4 | 63.7 | 60.4 | 13.752 |
| 125 | 25.1597 | 15.2 | 68.5 | 64.4 | 16.017 |
| 150 | 25.2041 | 15.1 | 72.0 | 67.2 | 17.785 |
| 200 | 25.2981 | 14.7 | 76.9 | 70.5 | 20.242 |
| 250 | 25.3980 | 14.3 | 80.4 | 72.3 | 21.781 |
| 300 | 25.5018 | 13.9 | 83.1 | 73.4 | 22.795 |
| 350 | 25.6102 | 13.5 | 85.6 | 74.0 | 23.501 |
| 400 | 25.7211 | 13.1 | 87.9 | 74.5 | 24.020 |
| 450 | 25.8360 | 12.7 | 90.1 | 74.8 | 24.421 |
| 500 | 25.9542 | 12.3 | 92.4 | 75.0 | 24.745 |
| 600 | 26.2010 | 11.6 | 96.9 | 75.3 | 25.253 |
| 700 | 26.4621 | 10.8 | 101.7 | 75.5 | 25.659 |

By 800 K the least free energy has left the volumes in the fit, and no value is given.

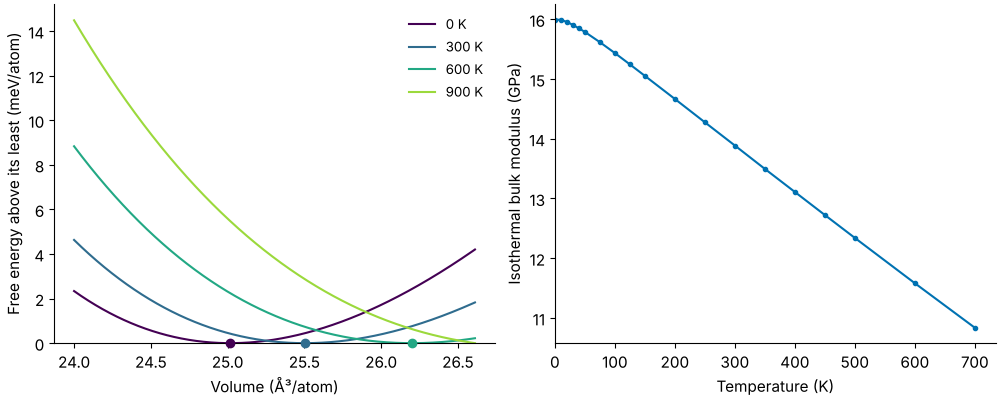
The fitted quasi-harmonic free energy of S2 against volume, each curve measured from its own lowest value, with a dot on each minimum that lies inside the range (left). The bulk modulus is the curvature at the minimum (right).

### Error bars

The first-order calculation was repeated with a supercell of 703 atoms, a mesh of 6×6×4 and strains of ±1.0%. Its lowest mode is 0.20 THz. At 300 K the two runs give the following.

| Run | α along a (10⁻⁶/K) | along b | along c | α volume | γ = αBV/Cv | Static B (GPa) | Cp (J/(K mol of atoms)) | Entropy (J/(K mol of atoms)) |
| --- | --- | --- | --- | --- | --- | --- | --- | --- |
| Main | 26.33 | 22.93 | 33.56 | 73.35 | 0.80 | 16.31 | 22.74 | 32.69 |
| Repeated | 26.43 | 22.91 | 33.13 | 73.15 | 0.80 | 16.34 | 22.73 | 32.69 |

The fit over volume was repeated without an outer volume.

| Fit | B (GPa) | α volume (10⁻⁶/K) |
| --- | --- | --- |
| All volumes | 13.89 | 83.13 |
| Without the smallest | 13.83 | 83.37 |
| Without the largest | 14.04 | 81.99 |

The potential was tested against r²SCAN+rVV10 in a cell of 37 atoms of S2, at rest and with every atom moved at random by about 0.06 Å along each axis, one way and then the opposite way. The part of the forces that changes sign is harmonic, and the part that keeps its sign is anharmonic.

| Part | DFT's rms force (eV/Å) | The potential's over DFT's, by least squares | Rms miss |
| --- | --- | --- | --- |
| Harmonic | 0.7473 | 1.06 | 8% |
| Anharmonic | 0.1933 | 1.01 | 6% |

Scaling each set of constants to match DFT gives a further row. The expansion goes as the cubic constants over the square of the harmonic ones, γ as their plain ratio, B as the harmonic ones, and the entropy as −1.5R times their logarithm.

| Value | Source | Arithmetic | Change |
| --- | --- | --- | --- |
| Volume expansion, first order (10⁻⁶/K) | supercell, mesh and strain | 73.15 − 73.35 | −0.20 |
| Volume expansion, first order (10⁻⁶/K) | the two theories | 83.13 − 73.35 | 9.78 |
| Volume expansion, first order (10⁻⁶/K) | the potential against DFT | 73.35 × (1.06²/1.01 − 1) | 8.25 |
| Volume expansion, quasi-harmonic over volume (10⁻⁶/K) | the two theories | 73.35 − 83.13 | −9.78 |
| Volume expansion, quasi-harmonic over volume (10⁻⁶/K) | the fit's range | 81.99 − 83.13 | −1.14 |
| Volume expansion, quasi-harmonic over volume (10⁻⁶/K) | the potential against DFT | 83.13 × (1.06²/1.01 − 1) | 9.35 |
| Grüneisen parameter, αBV/Cv | supercell, mesh and strain | 0.80 − 0.80 | 0.00 |
| Grüneisen parameter, αBV/Cv | the two theories | 9.78 × 0.0109, which is BV/Cv in 10⁶ K | 0.11 |
| Grüneisen parameter, αBV/Cv | the potential against DFT | 0.80 × (1.06/1.01 − 1) | 0.04 |
| Cp (J/(K mol of atoms)) | supercell, mesh and strain | 22.73 − 22.74 | −0.01 |
| Cp (J/(K mol of atoms)) | the expansion's bar | 2 × 12.80/73.35 × 0.41, which is Cp − Cv | 0.14 |
| Vibrational entropy (J/(K mol of atoms)) | supercell, mesh and strain | 32.69 − 32.69 | 0.00 |
| Vibrational entropy (J/(K mol of atoms)) | the potential against DFT | 1.5R × ln 1.06 | 0.73 |
| Static bulk modulus (GPa) | supercell, mesh and strain | 16.34 − 16.31 | 0.03 |
| Static bulk modulus (GPa) | the potential against DFT | 16.31 × (1/1.06 − 1) | −0.92 |
| Bulk modulus, quasi-harmonic over volume (GPa) | the fit's range | 14.04 − 13.89 | 0.15 |
| Bulk modulus, quasi-harmonic over volume (GPa) | the potential against DFT | 13.89 × (1/1.06 − 1) | −0.79 |

A value's bar is the root of the sum of the squares of its changes, and at least one in the last place that is printed.

## The polymorph's values

| At 300 K | Value | Error bar | The bar covers |
| --- | --- | --- | --- |
| Volume expansion, first order (10⁻⁶/K) | 73.4 | ±12.8 | supercell, mesh and strain; the two theories; the potential against DFT |
| Volume expansion, quasi-harmonic over volume (10⁻⁶/K) | 83.1 | ±13.6 | the two theories; the fit's range; the potential against DFT |
| Grüneisen parameter, αBV/Cv | 0.80 | ±0.12 | supercell, mesh and strain; the two theories; the potential against DFT |
| Cp (J/(K mol of atoms)) | 22.74 | ±0.14 | supercell, mesh and strain; the expansion's bar |
| Vibrational entropy (J/(K mol of atoms)) | 32.69 | ±0.73 | supercell, mesh and strain; the potential against DFT |
| Static bulk modulus (GPa) | 16.3 | ±0.9 | supercell, mesh and strain; the potential against DFT |
| Bulk modulus, quasi-harmonic over volume (GPa) | 13.9 | ±0.8 | the fit's range; the potential against DFT |
| Cp (J/(g K)) | 0.417 | ±0.003 | supercell, mesh and strain; the expansion's bar |
| Debye temperature of the hot limit, from the mean square frequency (K) | 470 | not calculated | nothing |

The linear expansion of S2 at 300 K, to first order and in 10⁻⁶/K, is:

| Run | Along a | Along b | Along c | Least principal value | Middle | Greatest |
| --- | --- | --- | --- | --- | --- | --- |
| Main | 26.3 | 22.9 | 33.6 | 8.7 | 21.7 | 42.9 |
| Repeated with other settings | 26.4 | 22.9 | 33.1 | 8.8 | 21.9 | 42.5 |

As a test, six supercells were drawn from the harmonic phonons' own distribution of displacements, with zero-point motion. This is the rms force that the harmonic constants miss in them, as a share of the whole, at the first of 100, 300 and 600 K where it passes 40%. The test's supercell is smaller than the phonons', and has harmonic constants of its own. A large share need not shift an element's mean frequency much.

| T (K) | All atoms of S2 | S | Ca | Se | Hf |
| --- | --- | --- | --- | --- | --- |
| 600 | 39% | 39% | 41% | 42% | 33% |

No bar covers anharmonicity beyond the quasi-harmonic level or the functional's error. The test against DFT enters only as overall ratios of the forces in a fixed cell, and strains nothing, so the potential's error can be far over these bars, most of all in the bulk modulus. For Se in S2 42% of the rms force isn't harmonic at 600 K, so that element's motion is rough from there. No separate long-range electric term is added to the phonons, so the splitting of longitudinal from transverse optical modes is missing at Γ and rough near it. Values above room temperature assume that the phase survives.
